# Thermoelectric transport: TiXeO3, polymorph S7

The bands are VASP's, in r²SCAN, with a Hubbard U where the polymorph has one.

The nominal charges in TiXeO3 are Ti +4, Xe +2 and O -2.

## Thermoelectric transport in TiXeO3 (S7)

The values are those of state S7, which stands for the polymorph. The bands, and any rates of scattering, are those of the calculation of the carriers.

### From the bands alone

The Seebeck coefficient S is the mean entropy that a carrier takes with it, over its charge. It depends on how the time between collisions changes with energy, and not on its size, so with few carriers, all of one kind, the bands nearly settle it. Rigid bands are filled to each doping. Two simple models show how much it hangs on the scattering: one time for all carriers, and a rate in proportion to the density of states, as sound waves give. σ/τ is the conductivity for each second of that one time. A mean S is tr(σS)/tr σ, in which each direction counts by its conductivity, so off-diagonal terms can put it outside the three entries shown. The second model's rate can turn the sign of S, which is that model's doing and no prediction. Where heat excites about as many carriers as the doping gives, electrons and holes cancel in S, which then hangs on the gap and on the ratio of their times.

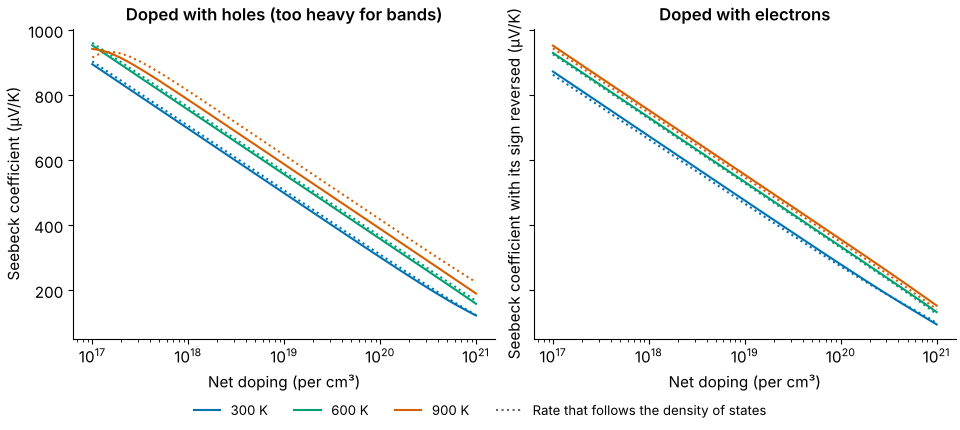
The Seebeck coefficient of TiXeO3 (S7) from its bands alone, for grains side by side. Solid lines give every carrier the same time between collisions, and dotted ones a rate of scattering in proportion to the density of states. Where the carriers are too heavy for bands, the values are only formal.

With holes, which are too heavy for band transport, so that these are formal values, BoltzTraP2's sums give the following, with S in μV/K:

| T (K) | Net doping per cm³ | Fermi level into the band (eV) | S xx | S yy | S zz | Mean S | Mean S in the second model | σ/τ (S/(m s)) |
| --- | --- | --- | --- | --- | --- | --- | --- | --- |
| 300 | 10¹⁷ | −0.238 | +862 | +948 | +890 | +896 | +905 | 7.49×10¹² |
| 300 | 3×10¹⁷ | −0.209 | +767 | +853 | +796 | +801 | +810 | 2.25×10¹³ |
| 300 | 10¹⁸ | −0.178 | +664 | +749 | +692 | +698 | +706 | 7.49×10¹³ |
| 300 | 3×10¹⁸ | −0.150 | +569 | +655 | +597 | +603 | +612 | 2.24×10¹⁴ |
| 300 | 10¹⁹ | −0.119 | +465 | +551 | +494 | +499 | +508 | 7.46×10¹⁴ |
| 300 | 3×10¹⁹ | −0.090 | +371 | +456 | +399 | +405 | +414 | 2.22×10¹⁵ |
| 300 | 10²⁰ | −0.058 | +268 | +352 | +297 | +302 | +311 | 7.18×10¹⁵ |
| 300 | 3×10²⁰ | −0.026 | +176 | +256 | +208 | +212 | +219 | 1.99×10¹⁶ |
| 300 | 10²¹ | +0.016 | +97 | +145 | +123 | +123 | +124 | 5.40×10¹⁶ |
| 600 | 10¹⁷ | −0.510 | +939 | +968 | +949 | +954 | +962 | 4.61×10¹² |
| 600 | 3×10¹⁷ | −0.453 | +845 | +873 | +854 | +859 | +867 | 1.38×10¹³ |
| 600 | 10¹⁸ | −0.391 | +741 | +770 | +751 | +756 | +764 | 4.61×10¹³ |
| 600 | 3×10¹⁸ | −0.334 | +646 | +675 | +656 | +661 | +669 | 1.38×10¹⁴ |
| 600 | 10¹⁹ | −0.271 | +543 | +571 | +552 | +557 | +565 | 4.60×10¹⁴ |
| 600 | 3×10¹⁹ | −0.214 | +448 | +476 | +458 | +462 | +470 | 1.38×10¹⁵ |
| 600 | 10²⁰ | −0.151 | +345 | +372 | +354 | +359 | +367 | 4.53×10¹⁵ |
| 600 | 3×10²⁰ | −0.091 | +252 | +275 | +259 | +264 | +272 | 1.32×10¹⁶ |
| 600 | 10²¹ | −0.019 | +152 | +165 | +154 | +159 | +168 | 3.94×10¹⁶ |
| 900 | 10¹⁷ | −0.793 | +929 | +955 | +782 | +943 | +917 | 3.50×10¹² |
| 900 | 3×10¹⁷ | −0.707 | +887 | +885 | +902 | +886 | +908 | 1.04×10¹³ |
| 900 | 10¹⁸ | −0.614 | +789 | +784 | +825 | +786 | +814 | 3.45×10¹³ |
| 900 | 3×10¹⁸ | −0.529 | +695 | +690 | +733 | +692 | +720 | 1.03×10¹⁴ |
| 900 | 10¹⁹ | −0.435 | +591 | +586 | +629 | +588 | +616 | 3.45×10¹⁴ |
| 900 | 3×10¹⁹ | −0.350 | +497 | +491 | +535 | +494 | +522 | 1.03×10¹⁵ |
| 900 | 10²⁰ | −0.255 | +393 | +387 | +432 | +390 | +419 | 3.41×10¹⁵ |
| 900 | 3×10²⁰ | −0.167 | +300 | +291 | +340 | +295 | +325 | 9.97×10¹⁵ |
| 900 | 10²¹ | −0.063 | +201 | +183 | +247 | +191 | +226 | 3.05×10¹⁶ |

With four different tenths of the k-points left out of the fit, the mean S at 300 K and 10¹⁹ holes per cm³ is +499.0, +499.3, +498.8 and +499.2.

With electrons, BoltzTraP2's sums give the following, with S in μV/K:

| T (K) | Net doping per cm³ | Fermi level into the band (eV) | S xx | S yy | S zz | Mean S | Mean S in the second model | σ/τ (S/(m s)) |
| --- | --- | --- | --- | --- | --- | --- | --- | --- |
| 300 | 10¹⁷ | −0.206 | −868 | −886 | −856 | −874 | −864 | 9.77×10¹⁴ |
| 300 | 3×10¹⁷ | −0.178 | −773 | −791 | −762 | −779 | −769 | 2.93×10¹⁵ |
| 300 | 10¹⁸ | −0.147 | −670 | −687 | −658 | −675 | −665 | 9.77×10¹⁵ |
| 300 | 3×10¹⁸ | −0.118 | −575 | −593 | −563 | −580 | −571 | 2.93×10¹⁶ |
| 300 | 10¹⁹ | −0.087 | −471 | −489 | −460 | −477 | −467 | 9.76×10¹⁶ |
| 300 | 3×10¹⁹ | −0.058 | −377 | −395 | −366 | −383 | −374 | 2.92×10¹⁷ |
| 300 | 10²⁰ | −0.024 | −275 | −292 | −265 | −280 | −274 | 9.65×10¹⁷ |
| 300 | 3×10²⁰ | +0.012 | −185 | −199 | −176 | −190 | −189 | 2.85×10¹⁸ |
| 300 | 10²¹ | +0.074 | −94 | −99 | −70 | −96 | −100 | 9.54×10¹⁸ |
| 600 | 10¹⁷ | −0.455 | −928 | −936 | −905 | −931 | −926 | 9.35×10¹⁴ |
| 600 | 3×10¹⁷ | −0.398 | −833 | −841 | −810 | −836 | −832 | 2.81×10¹⁵ |
| 600 | 10¹⁸ | −0.335 | −730 | −738 | −706 | −732 | −728 | 9.35×10¹⁵ |
| 600 | 3×10¹⁸ | −0.279 | −635 | −643 | −611 | −638 | −633 | 2.81×10¹⁶ |
| 600 | 10¹⁹ | −0.216 | −531 | −539 | −508 | −534 | −530 | 9.35×10¹⁶ |
| 600 | 3×10¹⁹ | −0.159 | −437 | −444 | −413 | −439 | −435 | 2.80×10¹⁷ |
| 600 | 10²⁰ | −0.094 | −333 | −340 | −309 | −335 | −331 | 9.33×10¹⁷ |
| 600 | 3×10²⁰ | −0.030 | −238 | −244 | −213 | −240 | −236 | 2.78×10¹⁸ |
| 600 | 10²¹ | +0.061 | −133 | −135 | −102 | −134 | −127 | 9.09×10¹⁸ |
| 900 | 10¹⁷ | −0.718 | −949 | −960 | −936 | −953 | −945 | 8.55×10¹⁴ |
| 900 | 3×10¹⁷ | −0.632 | −855 | −865 | −841 | −858 | −850 | 2.56×10¹⁵ |
| 900 | 10¹⁸ | −0.539 | −751 | −762 | −737 | −755 | −746 | 8.54×10¹⁵ |
| 900 | 3×10¹⁸ | −0.454 | −656 | −667 | −643 | −660 | −652 | 2.56×10¹⁶ |
| 900 | 10¹⁹ | −0.360 | −553 | −563 | −539 | −556 | −548 | 8.54×10¹⁶ |
| 900 | 3×10¹⁹ | −0.274 | −458 | −468 | −444 | −461 | −453 | 2.56×10¹⁷ |
| 900 | 10²⁰ | −0.178 | −354 | −364 | −340 | −357 | −349 | 8.50×10¹⁷ |
| 900 | 3×10²⁰ | −0.086 | −258 | −269 | −245 | −261 | −252 | 2.52×10¹⁸ |
| 900 | 10²¹ | +0.032 | −149 | −162 | −143 | −153 | −142 | 7.99×10¹⁸ |

With four different tenths of the k-points left out of the fit, the mean S at 300 K and 10¹⁹ electrons per cm³ is −476.7, −475.6, −479.2 and −479.0.

### Limits

The error bar on a Seebeck coefficient from the bands alone is its largest change when a tenth of the k-points is left out of the fit. That covers the sampling alone, and not the functional or the model. Along [0 1 0] and [0 0 1] the electrons' mass is over 3, so their motion that way would be by hopping, and band transport's values along it aren't to be believed. The cell of S7 in which the elastic constants were calculated couldn't be matched to this one, so they aren't used, and this cell may not be a minimum in that calculation's method. The calculation of S7's vibrations gave no static permittivity, so its carriers' coupling to them isn't given. Two of the electrons' bands meet within 0.1 eV of the edge. The series rounds such a crossing, which can move the mass by more than its error bar. No Hubbard term is added. The moments were started parallel, which needn't be the lowest order, and the cell ended with 12.0 μB. That state is kept at every temperature. That parts the two spins' edges by 579 meV for holes and 0 meV for electrons. Once heat disorders the moments both spins would count alike, which can double a band's effective density of states and add up to (k/e) ln 2 to the size of its Seebeck coefficient. Any open shell's filling is the one in which the run settled, and wasn't compared with others. No power factor is given. Moments that heat has disordered would scatter the carriers and change their bands, which this calculation leaves out. The holes are so heavy that they may hop, and the Seebeck coefficient of a band then doesn't apply. The bands are taken as rigid, and as they are at 0 K. Whether the crystal can be doped so far, or survives these temperatures, isn't decided here.
